# Bound pairs of defects: BaSr2Br3Cl3, polymorph F1

The nominal charges in BaSr2Br3Cl3 are Ba +2, Sr +2, Br -1 and Cl -1.

Defects of opposite charge attract, and two antisites that undo each other can sit side by side. So the cheapest neutral exchanges or pairs of vacancies were put in one cell and relaxed, the first on its chosen site and the second on the nearest site of its kind. A vacancy near its own interstitial wasn't tried. Such a pair may heal, but where it doesn't it can be much cheaper than the two apart. Such a cell is neutral, but its dipole still meets its images. That is taken away as for two point charges, of the size that the two have when apart, in the static permittivity, and half of it joins the error bar, taken at their nominal charges if those are larger.

The supercell of 72 atoms, the settings of VASP's r²SCAN+rVV10, the formation energy and the crystal's chemical potentials are those of the native point defects. There the perfect cell's energy was −1094.4062 eV, and HSE06's band edges gave E_v = 0.058 eV and a gap of 5.76 eV.

## The Ba-on-Sr antisite with the Sr-on-Ba antisite

The two sites are 4.63 Å apart in the perfect crystal. VASP printed this energy after each step of the relaxation, in eV, and then these last iterations.

```
   1 F= -.10941560E+04 E0= -.10941560E+04  d E =-.122566E-12
   1 F= -.10943946E+04 E0= -.10943946E+04  d E =-.109439E+04
   2 F= -.10944271E+04 E0= -.10944271E+04  d E =-.109443E+04
   3 F= -.10944343E+04 E0= -.10944343E+04  d E =-.109443E+04
   1 F= -.10944362E+04 E0= -.10944362E+04  d E =-.727765E-19

       N       E                     dE             d eps       ncg     rms          rms(c)
...
DAV:   3    -0.109443853379E+04    0.92470E-01   -0.30201E-01   624   0.106E+00    0.662E-01
DAV:   4    -0.109443654082E+04    0.19930E-02   -0.11016E-01   632   0.606E-01    0.575E-01
DAV:   5    -0.109443708741E+04   -0.54659E-03   -0.13122E-02   680   0.181E-01    0.398E-01
DAV:   6    -0.109443660621E+04    0.48120E-03   -0.12571E-03   552   0.677E-02    0.177E-01
DAV:   7    -0.109443620474E+04    0.40147E-03   -0.13373E-03   560   0.991E-02    0.103E-01
DAV:   8    -0.109443616506E+04    0.39687E-04   -0.91589E-04   520   0.614E-02
   1 F= -.10944362E+04 E0= -.10944362E+04  d E =-.727765E-19

  free  energy   TOTEN  =     -1094.43616506 eV
  energy  without entropy=    -1094.43616506  energy(sigma->0) =    -1094.43616506
```

With the other k-point the same atoms gave this.

```
   1 F= -.10944458E+04 E0= -.10944458E+04  d E =-.386930E-21
```

Among the native defects, the two relaxed states gave these values.

| State | E_defect − E_perfect (eV) | Far atoms' constant (V) | E_corr (eV) | E_f against the pure elements, at E_F = 0 (eV) |
|---|---|---|---|---|
| Ba-on-Sr antisite at 0 | −11.595 | 0.000 | 0.000 | −0.23 |
| Sr-on-Ba antisite at 0 | 11.561 | 0.000 | 0.000 | 0.20 |

The pair's cell lies −1094.4362 − (−1094.4062) = −0.030 eV from the perfect one, and its largest force ended at 0.026 eV/Å. The relaxation and the second sampling of k took 10 min of wall time on 16 CPU cores. Far apart the two are cheapest at charges 0 and 0, where they cost (−11.595) + (0.000) + (11.561) + (0.000) = −0.034 eV, counting each one's difference and its correction. Their binding energy is −0.034 − (−0.030) = 0.00 ± 0.01 eV, where a positive value means that they attract. The error bar covers the k-points, the corrections and the three relaxations, and leaves out strain between images and the functional. An exchange adds and removes nothing, so the pair costs −0.03 eV under any conditions.

## The Br-on-Cl antisite with the Cl-on-Br antisite

The two sites are 3.52 Å apart in the perfect crystal. VASP printed this energy after each step of the relaxation, in eV, and then these last iterations.

```
   1 F= -.10939770E+04 E0= -.10939770E+04  d E =-.466881E-28
   1 F= -.10940959E+04 E0= -.10940959E+04  d E =-.109410E+04
   2 F= -.10941206E+04 E0= -.10941206E+04  d E =-.109412E+04
   3 F= -.10941282E+04 E0= -.10941282E+04  d E =-.109413E+04
   4 F= -.10941306E+04 E0= -.10941306E+04  d E =-.109413E+04
   5 F= -.10941318E+04 E0= -.10941318E+04  d E =-.109413E+04
   6 F= -.10941326E+04 E0= -.10941326E+04  d E =-.109413E+04
   1 F= -.10941332E+04 E0= -.10941332E+04  d E =-.416581E-11

       N       E                     dE             d eps       ncg     rms          rms(c)
DAV:   1    -0.109418428428E+04   -0.10942E+04   -0.11622E+00   632   0.193E+00    0.227E+00
DAV:   2    -0.109414840727E+04    0.35877E-01   -0.12785E-01   616   0.690E-01    0.676E-01
DAV:   3    -0.109413395635E+04    0.14451E-01   -0.50075E-02   664   0.444E-01    0.251E-01
DAV:   4    -0.109413331834E+04    0.63801E-03   -0.18564E-02   624   0.267E-01    0.214E-01
DAV:   5    -0.109413335543E+04   -0.37090E-04   -0.24955E-03   680   0.849E-02    0.141E-01
DAV:   6    -0.109413323900E+04    0.11643E-03   -0.20860E-04   336   0.329E-02
   1 F= -.10941332E+04 E0= -.10941332E+04  d E =-.416581E-11

  free  energy   TOTEN  =     -1094.13323900 eV
  energy  without entropy=    -1094.13323900  energy(sigma->0) =    -1094.13323900
```

With the other k-point the same atoms gave this.

```
   1 F= -.10941415E+04 E0= -.10941415E+04  d E =-.299895E-13
```

Among the native defects, the two relaxed states gave these values.

| State | E_defect − E_perfect (eV) | Far atoms' constant (V) | E_corr (eV) | E_f against the pure elements, at E_F = 0 (eV) |
|---|---|---|---|---|
| Br-on-Cl antisite at 0 | −6.464 | 0.000 | 0.000 | 0.65 |
| Cl-on-Br antisite at 0 | 6.711 | 0.000 | 0.000 | −0.40 |

The pair's cell lies −1094.1332 − (−1094.4062) = 0.273 eV from the perfect one, and its largest force ended at 0.026 eV/Å. The relaxation and the second sampling of k took 11 min of wall time on 16 CPU cores. Far apart the two are cheapest at charges 0 and 0, where they cost (−6.464) + (0.000) + (6.711) + (0.000) = 0.247 eV, counting each one's difference and its correction. Their binding energy is 0.247 − (0.273) = −0.03 ± 0.01 eV, where a positive value means that they attract. The error bar covers the k-points, the corrections and the three relaxations, and leaves out strain between images and the functional. An exchange adds and removes nothing, so the pair costs 0.27 eV under any conditions.

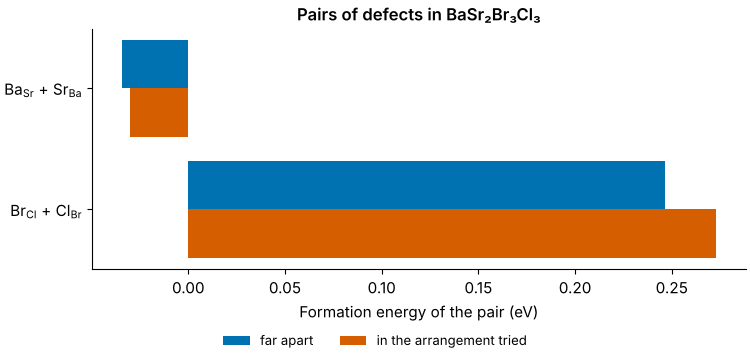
Each neutral pair's formation energy with its two defects far apart, and with the second on the nearest site of its kind to the first one's chosen site, which needn't be the closest pair in the crystal. The difference is their binding energy. A subscript is the site.

One arrangement of each pair was tried: the first defect on its chosen site, and the second on the nearest to that, which needn't be its own best. Another may bind more strongly.
